# The orderings of Mg5V4SeS12 on framework F1

The nominal charges in Mg5V4SeS12 are Mg +2, V +4, Se -2 and S -2. This lists ways in which its elements can be arranged on one framework, each relaxed, atoms and cell together. These energies come from a learned interatomic potential, not from DFT, and are for static structures at zero pressure.

Framework F1 was taken from state S1. In its cell of 44 atoms, S and Se share sites, which gives 325 arrangements. With the shared sites taken as alike it has space group P1, and 2 symmetry operations map the cell on itself. Symmetry leaves 169 distinct ones, and all were relaxed.

The mean cell, in Å and degrees: a 6.669, b 11.507, c 12.426, α 116.8, β 87.9, γ 90.1
Its other atoms, in fractional coordinates:
Mg 0.792 0.458 0.283
Mg 0.117 0.717 0.569
Mg 0.638 0.585 0.617
Mg 0.621 0.964 0.693
Mg 0.652 0.808 0.397
Mg 0.292 0.957 0.283
Mg 0.619 0.218 0.567
Mg 0.137 0.085 0.616
Mg 0.119 0.462 0.692
Mg 0.148 0.307 0.397
V 0.026 0.532 0.014
V 0.852 0.297 0.001
V 0.805 0.754 0.015
V 0.630 0.535 0.006
V 0.526 0.033 0.015
V 0.352 0.798 0.001
V 0.305 0.254 0.015
V 0.130 0.035 0.006
The shared sites:
1 0.833 0.896 0.914
2 0.341 0.880 0.861
3 0.587 0.627 0.870
4 0.813 0.685 0.163
5 0.324 0.663 0.110
6 0.067 0.919 0.124
7 0.822 0.800 0.726
8 0.815 0.256 0.301
9 0.798 0.655 0.461
10 0.831 0.387 0.568
11 0.588 0.143 0.893
12 0.080 0.431 0.142
13 0.797 0.022 0.545
14 0.333 0.396 0.914
15 0.840 0.378 0.858
16 0.087 0.127 0.871
17 0.313 0.186 0.164
18 0.825 0.163 0.110
19 0.567 0.419 0.124
20 0.323 0.299 0.725
21 0.316 0.757 0.304
22 0.298 0.155 0.460
23 0.331 0.887 0.570
24 0.089 0.643 0.893
25 0.580 0.931 0.142
26 0.297 0.522 0.545

Each line gives the elements on the shared sites in that order, the space group before relaxing if it isn't P1, the number of arrangements that symmetry makes the same as this one, the relaxed volume in Å³/atom, and the energy in meV per atom above the lowest state of Mg5V4SeS12 that the search found. These are the 100 lowest of the 169, in no order.

S S S S S S S Se S S S S S S S S S S S S S S S Se S S, ×2, 19.20, +7.2
S S S S S S S S S S S S S S S S S S S S Se S S S Se S, ×2, 19.19, +7.2
S S S S S S Se S S S S S S S S S S S S S S S Se S S S, ×2, 19.35, +10.1
Se S S S S S S S S S S S S S S S S S S S S Se S S S S, ×2, 19.41, +11.3
S S S S S S S S S S S S S S S Se S S S S S S S S Se S, ×2, 19.22, +11.5
S S S S S S Se S S S S S S S S S S S S Se S S S S S S, ×1, 19.35, +7.2
S S S S Se S S Se S S S S S S S S S S S S S S S S S S, ×2, 19.28, +6.1
S S S S S S S Se S S S S S S S S S Se S S S S S S S S, ×2, 19.25, +5.1
S S S S S S S Se S S S S S S S S S S S S S S S S Se S, ×2, 19.18, +6.9
S S S S S S S S S S S S S S S S S S S S Se S S Se S S, ×2, 19.19, +7.7
S S S S S S S S S S S S S S S S S S S S Se Se S S S S, ×2, 19.25, +6.5
Se S S S S S S S S S S S S S S S S Se S S S S S S S S, ×2, 19.43, +11.2
Se S S S Se S S S S S S S S S S S S S S S S S S S S S, ×2, 19.44, +11.0
S S S S S S S S S S S S S S S Se S S S S S Se S S S S, ×2, 19.29, +10.9
S S S S S S Se S S S S S Se S S S S S S S S S S S S S, ×2, 19.17, +7.3
S S S S S S S S S S S S S S S S Se Se S S S S S S S S, ×2, 19.35, +11.5
S S Se S S S Se S S S S S S S S S S S S S S S S S S S, ×2, 19.29, +8.1
S S S S S S S S S S S S Se S S S S S S S S S S S S Se, ×1, 18.59, +3.4
S S S S S S S Se S S S S S S S S S S S S S Se S S S S, ×2, 19.27, +6.4
S S Se S S S S S S S S S S S S S S Se S S S S S S S S, ×2, 19.31, +10.5
S S Se S Se S S S S S S S S S S S S S S S S S S S S S, ×2, 19.31, +10.0
S S S S S S S S S S S S Se S S S S S S S S S S Se S S, ×2, 19.14, +10.8
S S S S S S S S S S S S S S S S S S S Se S Se S S S S, ×2, 19.31, +10.1
S S Se S S S S S S S S S S S S S S S S S S S S S Se S, ×2, 19.21, +11.4
S S S S S S S S S S S S Se S S S S S S S S S S S Se S, ×2, 18.72, +7.7
S S S S S S S S S S S S Se S S S S Se S S S S S S S S, ×2, 19.22, +9.2
S S S S Se S S S S S S S Se S S S S S S S S S S S S S, ×2, 19.23, +9.4
S S S S S S Se S S S S S S S S S Se S S S S S S S S S, ×2, 19.37, +9.8
S S S S Se S S S S S S S S S S S S S S Se S S S S S S, ×2, 19.37, +10.0
S S S S S S S S S S S S S S S S S Se S Se S S S S S S, ×2, 19.36, +9.8
S S S S S S S S S S S S S S S S S S S Se S S S S Se S, ×2, 19.21, +11.0
S S Se S S S S S S S S S S S S S S S S S S Se S S S S, ×2, 19.28, +10.5
S S S S S S S S S S S S S S S S S S S Se S S S Se S S, ×2, 19.23, +11.6
S S S S S S S S S S S S Se S S S S S S S S Se S S S S, ×2, 19.23, +9.8
S S S S S S Se S S S S S S S S S S S Se S S S S S S S, ×2, 19.25, +10.7
S S S S S S S S S S S S Se S S S S S S S Se S S S S S, ×2, 19.23, +4.1
S S Se S S S S Se S S S S S S S S S S S S S S S S S S, ×2, 19.21, +4.6
S S S S S S S S S S S S S S S S Se S S S S S Se S S S, ×2, 19.34, +11.6
S S S S S S S S S S S S Se S S S S S Se S S S S S S S, ×2, 19.16, +9.7
Se S S S S S S S S S S S S S S S S S S S S S Se S S S, ×2, 19.42, +11.0
S S Se S S S S S S S S S S Se S S S S S S S S S S S S, ×2, 19.37, +9.7
S S S S S S S S S S S S Se S S Se S S S S S S S S S S, ×2, 19.22, +7.9
S S S S S S Se S S S S S S S S S S S S S S Se S S S S, ×2, 19.36, +10.4
S S S S S S S S S S S S S Se Se S S S S S S S S S S S, ×2, 19.32, +11.1
S S Se S S S S S S S S S S S S Se S S S S S S S S S S, ×1, 19.24, +8.6
S S S S S S S S S S S S Se Se S S S S S S S S S S S S, ×2, 19.30, +8.6
Se S S S S S S S S S S S S S S S S S S Se S S S S S S, ×2, 19.46, +8.6
S S S S S S S Se S S S S S S Se S S S S S S S S S S S, ×2, 19.18, +5.9
S S Se S S S S S S S S S S S S S S S Se S S S S S S S, ×2, 19.23, +11.2
S S S S S S S S S S S S S S S S S S S S S Se S S S Se, ×2, 19.23, +9.9
S S Se S S S S S S S S S S S S S S S S S Se S S S S S, ×2, 19.23, +4.6
S S S S S S S Se S S S S Se S S S S S S S S S S S S S, ×2, 19.20, +3.8
S S S S S S S S S S S S S S S S Se S S Se S S S S S S, ×2, 19.36, +9.8
S S S S S S S S S S S S S S S S S S S S S S S Se S Se, ×2, 19.13, +10.7
S S S Se S S S S S S S S S S S S Se S S S S S S S S S, ×1, 19.34, +11.2
S Se S S S S S Se S S S S S S S S S S S S S S S S S S, ×2, 19.17, +5.9
S S S S S S S S S S S S Se S S S Se S S S S S S S S S, ×2, 19.28, +9.4
S S S S S S S S S S S S S S S S S S S S Se S Se S S S, ×2, 19.25, +5.3
S S S S S S S Se S S S S S S S S S S S Se S S S S S S, ×2, 19.29, +4.4
S S S S S S Se S S S S S S S S S S S S S S S S S Se S, ×2, 19.23, +10.7
Se S S S S S S S S S S S S S Se S S S S S S S S S S S, ×2, 19.34, +11.1
Se S S S S S S S S S S S Se S S S S S S S S S S S S S, ×2, 19.32, +8.5
S S S S S S S S S S S S S Se S S S S S Se S S S S S S, ×2, 19.45, +9.2
Se S Se S S S S S S S S S S S S S S S S S S S S S S S, ×2, 19.35, +9.4
S S S S S S Se S S S S S S S S S S S S S S S S Se S S, ×2, 19.27, +11.1
S S S S S S S S S S S S S Se S S S S S S S S Se S S S, ×2, 19.42, +10.9
S S S S S S S S S S S S S S S S S S S S S S S S Se Se, ×2, 19.12, +10.2
S S Se S S S S S S S S S S S S S Se S S S S S S S S S, ×2, 19.29, +10.3
S S S S S S S Se S S S S S S S S S S S S S S Se S S S, ×2, 19.26, +6.0
S S S S S S S S S S S S S S S S S S S Se Se S S S S S, ×2, 19.29, +4.3
S S S S S S S S S S S S S S S S S S Se Se S S S S S S, ×2, 19.25, +10.4
S S S S S S S S S S S S S Se S S S S Se S S S S S S S, ×2, 19.36, +11.4
S S Se S S Se S S S S S S S S S S S S S S S S S S S S, ×2, 19.23, +11.1
S S S S S S S S S S S S S S S S S S S Se S S Se S S S, ×2, 19.37, +10.2
S S Se S S S S S S S S S Se S S S S S S S S S S S S S, ×2, 19.20, +7.9
S S S S S S S Se S S S S S S S S S S S S Se S S S S S, ×1, 19.24, 0.0
S S Se Se S S S S S S S S S S S S S S S S S S S S S S, ×2, 19.29, +10.0
S S S S S S S S S Se S S Se S S S S S S S S S S S S S, ×2, 19.25, +10.0
S S Se S S S S S S S S S S S Se S S S S S S S S S S S, ×2, 19.20, +10.3
S S S S S S S Se S S S S S S S S S S Se S S S S S S S, ×2, 19.21, +6.5
S S S Se S S S S S S S S Se S S S S S S S S S S S S S, ×2, 19.29, +9.6
S S S S S S S S S S S S Se S Se S S S S S S S S S S S, ×2, 19.14, +9.3
S S Se S S S S S S Se S S S S S S S S S S S S S S S S, ×2, 19.29, +10.2
S S S S S S S S S S S S S S S S S S Se S Se S S S S S, ×2, 19.22, +6.7
S S S S S Se S S S S S S Se S S S S S S S S S S S S S, ×2, 19.16, +9.6
S Se S S S S S S S S S S S S S S S S S Se S S S S S S, ×2, 19.26, +9.8
S S S S S S S Se S S S S S Se S S S S S S S S S S S S, ×2, 19.35, +5.4
Se S S S S S S S S S S S S S S S Se S S S S S S S S S, ×2, 19.42, +11.1
S S S S S S S S S S S S S Se S S Se S S S S S S S S S, ×2, 19.42, +11.2
Se S S S S S S Se S S S S S S S S S S S S S S S S S S, ×2, 19.35, +5.3
S S S S S S S S S S S S S S Se S S S S Se S S S S S S, ×2, 19.26, +9.7
Se S S S S S S S S S S S S Se S S S S S S S S S S S S, ×1, 19.51, +9.9
S S S S S S S S S S S S Se S S S S S S Se S S S S S S, ×2, 19.02, +7.3
S S S S S S S Se S S S S S S S S Se S S S S S S S S S, ×2, 19.27, +6.3
S Se S S S S S S S S S S Se S S S S S S S S S S S S S, ×2, 19.14, +9.5
S S Se S S S S S S S S S S S S S S S S S S S Se S S S, ×2, 19.29, +10.3
S S Se S S S S S S S S S S S S S S S S Se S S S S S S, ×2, 19.32, +8.2
S Se Se S S S S S S S S S S S S S S S S S S S S S S S, ×2, 19.20, +10.3
S S S S S S S S S S S S S S S S Se S S S Se S S S S S, ×2, 19.26, +5.8
S S S S S S S S S S S S Se S S S S S S S S S Se S S S, ×2, 19.24, +9.5

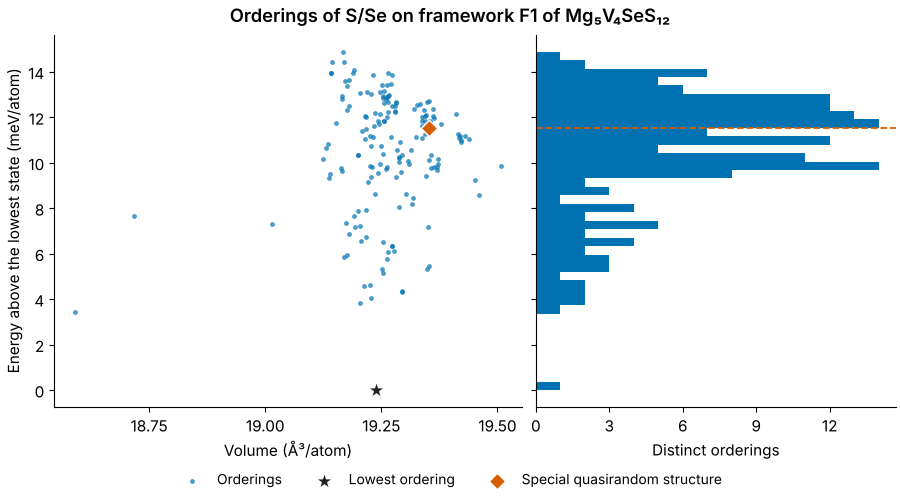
The 169 distinct orderings of S/Se in the 44-atom cell of framework F1 lie from 0.0 to +14.9 meV/atom once relaxed. The special quasirandom structure lies at +11.5. The mean over all arrangements is +10.4.
